# Photoelasticity: Rb3Cu2SeBr3, polymorph S1

The nominal charges in Rb3Cu2SeBr3 are Rb +1, Cu +1, Se -2 and Br -1.

The modes are from r²SCAN+rVV10, and the response to a field from r²SCAN, in our DFT code.

A strain changes the refractive indices. The photoelastic tensor p is the slope of the inverse of ε∞ against the strain.

The relaxed cell was strained in each of the six ways, in both senses, with the atoms held at their fractional places. The stress in GPa, positive in tension, and the forces in eV/Å are from r²SCAN+rVV10 on a mesh of 7×5×1 k-points. ε∞ is from r²SCAN on a mesh of 5×4×1. That was only the starting mesh: at a gap of 1.00 eV our DFT code was left to choose the final one, which needn't settle ε∞ itself, and a finer start needn't end on a finer mesh. Shears are engineering strains, and tensors are listed as xx, yy, zz, yz, xz and xy. Our DFT code returned:

```
strain xx +1%
stress 0.3659 0.1408 0.2570 0.0000 -0.0020 0.0000
ε∞ 4.248662 3.795607 2.838605 0.000009 -0.012401 0.000008
Cu1 -0.00220 0.00150 0.03895
Cu2 -0.00390 -0.00333 0.02960
Cu3 0.01122 -0.03182 -0.00970
Cu4 0.00220 0.00151 -0.03895
Cu5 0.00390 -0.00333 -0.02960
Cu6 -0.02929 0.02438 -0.00433
Cu7 -0.01122 -0.03182 0.00970
Cu8 0.02929 0.02438 0.00433
Se1 -0.03059 0.08479 0.08139
Se2 0.03059 0.08479 -0.08139
Se3 0.04093 -0.07509 0.08205
Se4 -0.04093 -0.07509 -0.08205
Br1 -0.00170 0.00000 -0.00055
Br2 -0.00063 0.00000 -0.00010
Br3 -0.00400 0.00183 -0.01471
Br4 0.00170 0.00000 0.00055
Br5 -0.00047 0.00000 -0.00007
Br6 0.00400 0.00183 0.01471
Br7 0.00102 0.00000 0.00015
Br8 0.00047 0.00000 0.00007
Br9 -0.00292 -0.00002 -0.00091
Br10 -0.00102 0.00000 -0.00015
Br11 0.00063 0.00000 0.00010
Br12 0.00292 -0.00002 0.00091
Rb1 -0.00074 0.00001 -0.00010
Rb2 -0.00114 0.00001 -0.00014
Rb3 0.00324 0.00016 0.00486
Rb4 -0.00055 0.00001 -0.00008
Rb5 -0.00324 0.00016 -0.00486
Rb6 0.00192 -0.00239 0.00884
Rb7 0.00114 0.00001 0.00014
Rb8 0.00074 0.00001 0.00010
Rb9 -0.00202 0.00000 -0.00015
Rb10 0.00055 0.00001 0.00008
Rb11 -0.00192 -0.00239 -0.00884
Rb12 0.00202 0.00000 0.00015

strain xx -1%
stress -0.3798 -0.1405 -0.2711 0.0000 0.0019 0.0000
ε∞ 4.343630 3.849574 2.876568 0.000009 -0.012819 0.000009
Cu1 0.00283 -0.00148 -0.03711
Cu2 0.00439 0.00356 -0.02967
Cu3 -0.01072 0.03232 0.00935
Cu4 -0.00283 -0.00148 0.03711
Cu5 -0.00439 0.00356 0.02967
Cu6 0.03055 -0.02698 0.00465
Cu7 0.01072 0.03232 -0.00935
Cu8 -0.03055 -0.02698 -0.00465
Se1 0.03078 -0.08154 -0.08134
Se2 -0.03078 -0.08154 0.08133
Se3 -0.04149 0.07322 -0.08252
Se4 0.04148 0.07322 0.08252
Br1 0.00166 0.00002 0.00052
Br2 0.00064 0.00001 0.00008
Br3 0.00383 -0.00164 0.01610
Br4 -0.00166 0.00002 -0.00052
Br5 0.00048 0.00001 0.00006
Br6 -0.00383 -0.00164 -0.01610
Br7 -0.00103 0.00001 -0.00013
Br8 -0.00048 0.00001 -0.00006
Br9 0.00286 0.00012 0.00082
Br10 0.00103 0.00001 0.00013
Br11 -0.00064 0.00001 -0.00008
Br12 -0.00286 0.00012 -0.00082
Rb1 0.00073 0.00001 0.00007
Rb2 0.00115 0.00001 0.00011
Rb3 -0.00326 -0.00025 -0.00492
Rb4 0.00054 0.00001 0.00007
Rb5 0.00326 -0.00025 0.00492
Rb6 -0.00194 0.00265 -0.01109
Rb7 -0.00115 0.00001 -0.00011
Rb8 -0.00073 0.00001 -0.00007
Rb9 0.00201 0.00000 0.00010
Rb10 -0.00054 0.00001 -0.00007
Rb11 0.00194 0.00265 0.01109
Rb12 -0.00201 0.00000 -0.00010

strain yy +1%
stress 0.1409 0.5619 0.1336 0.0000 -0.0018 0.0000
ε∞ 4.253687 3.800507 2.844993 0.000009 -0.012236 0.000008
Cu1 0.00311 0.00722 0.04212
Cu2 0.00544 -0.00653 0.02009
Cu3 0.01762 0.00320 -0.00909
Cu4 -0.00311 0.00722 -0.04212
Cu5 -0.00544 -0.00653 -0.02009
Cu6 -0.01675 -0.02101 -0.00608
Cu7 -0.01762 0.00320 0.00909
Cu8 0.01675 -0.02101 0.00608
Se1 -0.00416 0.15469 0.03092
Se2 0.00415 0.15469 -0.03092
Se3 0.00733 -0.14112 0.05117
Se4 -0.00732 -0.14112 -0.05117
Br1 -0.00168 0.00000 -0.00066
Br2 -0.00061 0.00000 -0.00036
Br3 0.00288 0.00833 0.01918
Br4 0.00168 0.00000 0.00066
Br5 -0.00045 0.00000 -0.00030
Br6 -0.00288 0.00833 -0.01918
Br7 0.00094 0.00000 0.00042
Br8 0.00045 0.00000 0.00030
Br9 -0.00257 0.00016 0.00008
Br10 -0.00094 0.00000 -0.00042
Br11 0.00061 0.00000 0.00036
Br12 0.00257 0.00016 -0.00008
Rb1 -0.00047 0.00001 -0.00029
Rb2 -0.00072 0.00001 -0.00041
Rb3 0.00204 0.00007 0.00226
Rb4 -0.00035 0.00001 -0.00023
Rb5 -0.00204 0.00007 -0.00226
Rb6 0.00525 -0.00499 -0.00319
Rb7 0.00072 0.00001 0.00041
Rb8 0.00047 0.00001 0.00029
Rb9 -0.00125 0.00000 -0.00065
Rb10 0.00035 0.00001 0.00023
Rb11 -0.00525 -0.00499 0.00319
Rb12 0.00125 0.00000 0.00065

strain yy -1%
stress -0.1405 -0.6214 -0.1342 0.0000 0.0017 0.0000
ε∞ 4.360151 3.844251 2.869292 0.000009 -0.012984 0.000009
Cu1 -0.00261 -0.00828 -0.03969
Cu2 -0.00626 0.00714 -0.01937
Cu3 -0.01906 -0.00868 0.00729
Cu4 0.00261 -0.00828 0.03969
Cu5 0.00626 0.00714 0.01937
Cu6 0.01796 0.02541 0.00481
Cu7 0.01906 -0.00868 -0.00729
Cu8 -0.01796 0.02541 -0.00481
Se1 0.00132 -0.15960 -0.02906
Se2 -0.00132 -0.15960 0.02905
Se3 -0.00607 0.14728 -0.05169
Se4 0.00606 0.14728 0.05169
Br1 0.00202 0.00002 0.00079
Br2 0.00076 0.00000 0.00042
Br3 -0.00388 -0.00875 -0.02009
Br4 -0.00202 0.00002 -0.00079
Br5 0.00056 0.00000 0.00035
Br6 0.00388 -0.00875 0.02009
Br7 -0.00117 0.00001 -0.00050
Br8 -0.00056 0.00000 -0.00035
Br9 0.00312 -0.00007 0.00000
Br10 0.00117 0.00001 0.00050
Br11 -0.00076 0.00000 -0.00042
Br12 -0.00312 -0.00007 0.00000
Rb1 0.00057 0.00001 0.00031
Rb2 0.00090 0.00001 0.00046
Rb3 -0.00257 -0.00015 -0.00233
Rb4 0.00042 0.00001 0.00026
Rb5 0.00257 -0.00015 0.00233
Rb6 -0.00619 0.00568 0.00151
Rb7 -0.00090 0.00001 -0.00046
Rb8 -0.00057 0.00001 -0.00031
Rb9 0.00155 0.00000 0.00070
Rb10 -0.00042 0.00001 -0.00026
Rb11 0.00619 0.00568 -0.00151
Rb12 -0.00155 0.00000 -0.00070

strain zz +1%
stress 0.2577 0.1342 0.5376 0.0000 0.0032 0.0000
ε∞ 4.258277 3.805468 2.844917 0.000009 -0.012501 0.000008
Cu1 0.01214 0.00470 0.03323
Cu2 -0.00385 0.00503 0.00870
Cu3 0.00366 -0.02855 0.01626
Cu4 -0.01214 0.00470 -0.03323
Cu5 0.00385 0.00503 -0.00870
Cu6 0.00270 0.00799 0.02973
Cu7 -0.00366 -0.02855 -0.01626
Cu8 -0.00270 0.00800 -0.02973
Se1 -0.00336 0.04898 0.15232
Se2 0.00336 0.04898 -0.15232
Se3 0.01421 -0.04306 0.16090
Se4 -0.01421 -0.04306 -0.16090
Br1 -0.00076 0.00002 -0.00040
Br2 -0.00028 0.00000 -0.00036
Br3 -0.01029 0.00054 0.06918
Br4 0.00076 0.00002 0.00040
Br5 -0.00022 0.00000 -0.00030
Br6 0.01029 0.00054 -0.06918
Br7 0.00049 0.00001 0.00042
Br8 0.00022 0.00000 0.00030
Br9 -0.00171 -0.00041 -0.00001
Br10 -0.00049 0.00001 -0.00042
Br11 0.00028 0.00000 0.00036
Br12 0.00171 -0.00041 0.00001
Rb1 -0.00034 0.00001 -0.00041
Rb2 -0.00050 0.00001 -0.00060
Rb3 0.00145 -0.00016 -0.00018
Rb4 -0.00025 0.00001 -0.00034
Rb5 -0.00145 -0.00016 0.00018
Rb6 -0.00149 0.00492 -0.00142
Rb7 0.00050 0.00001 0.00060
Rb8 0.00034 0.00001 0.00041
Rb9 -0.00095 0.00000 -0.00102
Rb10 0.00025 0.00001 0.00034
Rb11 0.00149 0.00492 0.00142
Rb12 0.00095 0.00000 0.00102

strain zz -1%
stress -0.2705 -0.1336 -0.5737 0.0000 -0.0033 0.0000
ε∞ 4.335483 3.840009 2.870163 0.000009 -0.012719 0.000009
Cu1 -0.01345 -0.00399 -0.02478
Cu2 0.00403 -0.00487 -0.00636
Cu3 -0.00167 0.02663 -0.02164
Cu4 0.01345 -0.00399 0.02478
Cu5 -0.00403 -0.00487 0.00636
Cu6 -0.00519 -0.00706 -0.03629
Cu7 0.00167 0.02663 0.02165
Cu8 0.00519 -0.00706 0.03629
Se1 -0.00107 -0.04354 -0.16155
Se2 0.00107 -0.04354 0.16155
Se3 -0.01162 0.03852 -0.17166
Se4 0.01162 0.03852 0.17166
Br1 0.00081 -0.00001 0.00035
Br2 0.00032 0.00001 0.00033
Br3 0.01176 -0.00073 -0.08013
Br4 -0.00081 -0.00001 -0.00035
Br5 0.00025 0.00001 0.00028
Br6 -0.01176 -0.00073 0.08013
Br7 -0.00056 0.00001 -0.00039
Br8 -0.00025 0.00001 -0.00028
Br9 0.00182 0.00055 -0.00008
Br10 0.00056 0.00001 0.00039
Br11 -0.00032 0.00001 -0.00033
Br12 -0.00182 0.00055 0.00008
Rb1 0.00035 0.00001 0.00038
Rb2 0.00055 0.00001 0.00057
Rb3 -0.00159 0.00009 0.00057
Rb4 0.00026 0.00001 0.00032
Rb5 0.00159 0.00009 -0.00057
Rb6 0.00166 -0.00558 0.00144
Rb7 -0.00055 0.00001 -0.00057
Rb8 -0.00035 0.00001 -0.00038
Rb9 0.00103 -0.00001 0.00096
Rb10 -0.00026 0.00001 -0.00032
Rb11 -0.00166 -0.00558 -0.00144
Rb12 -0.00103 -0.00001 -0.00096

strain yz +2%
stress 0.0029 -0.0012 0.0000 0.1911 0.0003 -0.0053
ε∞ 4.316762 3.822100 2.857747 0.014934 -0.012634 0.000818
Cu1 -0.02197 0.07920 0.00267
Cu2 -0.04834 0.04153 0.01307
Cu3 0.03592 -0.00789 -0.02610
Cu4 -0.02053 -0.08033 0.00771
Cu5 -0.04990 -0.04384 0.00667
Cu6 0.02220 -0.00818 0.00187
Cu7 0.03804 0.00747 -0.02970
Cu8 0.01993 0.00929 -0.00324
Se1 0.00990 0.00355 0.06239
Se2 0.00754 -0.00055 0.05787
Se3 0.00584 0.05043 -0.05694
Se4 0.00415 -0.05028 -0.05841
Br1 -0.00012 -0.00083 -0.00041
Br2 -0.00002 -0.00041 -0.00029
Br3 -0.01480 0.02790 0.00179
Br4 0.00006 0.00084 -0.00035
Br5 -0.00001 -0.00034 -0.00028
Br6 -0.01469 -0.02776 0.00443
Br7 0.00004 0.00055 -0.00024
Br8 0.00001 0.00035 -0.00027
Br9 0.00015 0.00115 -0.00075
Br10 -0.00004 -0.00053 -0.00027
Br11 0.00002 0.00042 -0.00027
Br12 0.00044 -0.00106 -0.00053
Rb1 -0.00002 -0.00044 0.00027
Rb2 -0.00002 -0.00061 0.00028
Rb3 -0.00007 0.00245 -0.00004
Rb4 -0.00002 -0.00036 0.00028
Rb5 -0.00018 -0.00253 0.00028
Rb6 0.01313 -0.00128 0.01039
Rb7 0.00002 0.00062 0.00029
Rb8 0.00002 0.00045 0.00028
Rb9 -0.00005 -0.00091 0.00016
Rb10 0.00002 0.00038 0.00028
Rb11 0.01332 0.00075 0.00696
Rb12 0.00004 0.00090 0.00016

strain yz -2%
stress 0.0029 -0.0012 0.0000 -0.1911 0.0003 0.0053
ε∞ 4.316703 3.822127 2.857597 -0.014859 -0.012396 -0.000757
Cu1 0.02053 -0.08033 -0.00772
Cu2 0.04990 -0.04383 -0.00667
Cu3 -0.03804 0.00747 0.02970
Cu4 0.02196 0.07920 -0.00267
Cu5 0.04834 0.04154 -0.01307
Cu6 -0.01993 0.00929 0.00325
Cu7 -0.03592 -0.00789 0.02610
Cu8 -0.02221 -0.00818 -0.00188
Se1 -0.00754 -0.00055 -0.05786
Se2 -0.00989 0.00354 -0.06240
Se3 -0.00415 -0.05027 0.05841
Se4 -0.00583 0.05043 0.05694
Br1 -0.00006 0.00084 0.00035
Br2 -0.00002 0.00042 0.00027
Br3 0.01469 -0.02776 -0.00442
Br4 0.00012 -0.00083 0.00041
Br5 -0.00001 0.00035 0.00027
Br6 0.01479 0.02790 -0.00179
Br7 0.00004 -0.00053 0.00027
Br8 0.00001 -0.00034 0.00028
Br9 -0.00044 -0.00106 0.00053
Br10 -0.00004 0.00055 0.00024
Br11 0.00002 -0.00041 0.00029
Br12 -0.00015 0.00115 0.00075
Rb1 -0.00002 0.00045 -0.00028
Rb2 -0.00002 0.00062 -0.00029
Rb3 0.00018 -0.00253 -0.00028
Rb4 -0.00002 0.00038 -0.00028
Rb5 0.00007 0.00245 0.00004
Rb6 -0.01332 0.00074 -0.00696
Rb7 0.00002 -0.00061 -0.00028
Rb8 0.00002 -0.00044 -0.00027
Rb9 -0.00004 0.00090 -0.00016
Rb10 0.00002 -0.00036 -0.00028
Rb11 -0.01313 -0.00128 -0.01039
Rb12 0.00005 -0.00091 -0.00016

strain xz +2%
stress -0.0220 -0.0034 -0.0202 0.0000 0.4562 0.0000
ε∞ 4.294053 3.823540 2.857037 0.000009 -0.003636 0.000008
Cu1 0.05684 -0.02151 0.02054
Cu2 0.06248 -0.06471 -0.01447
Cu3 -0.00966 0.03481 0.01147
Cu4 -0.05684 -0.02151 -0.02054
Cu5 -0.06248 -0.06471 0.01447
Cu6 0.00089 0.01517 -0.00189
Cu7 0.00966 0.03481 -0.01146
Cu8 -0.00089 0.01517 0.00189
Se1 0.11678 0.01846 -0.01503
Se2 -0.11678 0.01846 0.01503
Se3 0.10556 0.01747 0.02726
Se4 -0.10556 0.01747 -0.02726
Br1 -0.00061 0.00001 -0.00165
Br2 -0.00012 0.00000 -0.00059
Br3 -0.03304 -0.01466 -0.01909
Br4 0.00061 0.00001 0.00165
Br5 -0.00010 0.00001 -0.00045
Br6 0.03304 -0.01466 0.01909
Br7 0.00013 0.00001 0.00103
Br8 0.00010 0.00001 0.00045
Br9 -0.00082 -0.00040 -0.00397
Br10 -0.00013 0.00001 -0.00103
Br11 0.00012 0.00000 0.00059
Br12 0.00082 -0.00040 0.00397
Rb1 -0.00018 0.00001 -0.00070
Rb2 -0.00023 0.00001 -0.00103
Rb3 0.00824 -0.00042 0.00273
Rb4 -0.00014 0.00001 -0.00050
Rb5 -0.00824 -0.00042 -0.00273
Rb6 0.02311 0.01577 -0.00555
Rb7 0.00023 0.00001 0.00103
Rb8 0.00018 0.00001 0.00070
Rb9 -0.00053 0.00002 -0.00194
Rb10 0.00014 0.00001 0.00050
Rb11 -0.02311 0.01577 0.00555
Rb12 0.00053 0.00002 0.00194

strain xz -2%
stress -0.0143 0.0037 -0.0333 0.0000 -0.4568 0.0000
ε∞ 4.298486 3.820657 2.858211 0.000008 -0.021601 0.000008
Cu1 -0.05624 0.02199 -0.01633
Cu2 -0.06081 0.06447 0.01560
Cu3 0.00558 -0.03262 -0.00923
Cu4 0.05624 0.02199 0.01633
Cu5 0.06081 0.06447 -0.01560
Cu6 0.00441 -0.01876 0.00372
Cu7 -0.00558 -0.03262 0.00923
Cu8 -0.00441 -0.01876 -0.00372
Se1 -0.11378 -0.01862 -0.00183
Se2 0.11378 -0.01862 0.00183
Se3 -0.11203 -0.01741 -0.04194
Se4 0.11203 -0.01741 0.04194
Br1 0.00080 0.00001 0.00171
Br2 0.00022 0.00001 0.00060
Br3 0.03375 0.01469 0.02438
Br4 -0.00080 0.00001 -0.00171
Br5 0.00018 0.00001 0.00046
Br6 -0.03375 0.01469 -0.02438
Br7 -0.00029 0.00001 -0.00105
Br8 -0.00018 0.00001 -0.00046
Br9 0.00118 0.00052 0.00401
Br10 0.00029 0.00001 0.00105
Br11 -0.00022 0.00001 -0.00060
Br12 -0.00118 0.00052 -0.00401
Rb1 0.00026 0.00001 0.00069
Rb2 0.00038 0.00001 0.00105
Rb3 -0.00864 0.00031 -0.00338
Rb4 0.00020 0.00001 0.00051
Rb5 0.00864 0.00031 0.00338
Rb6 -0.02345 -0.01455 0.00139
Rb7 -0.00038 0.00001 -0.00105
Rb8 -0.00026 0.00001 -0.00069
Rb9 0.00078 -0.00002 0.00193
Rb10 -0.00020 0.00001 -0.00051
Rb11 0.02346 -0.01455 -0.00139
Rb12 -0.00078 -0.00002 -0.00193

strain xy +2%
stress 0.0038 -0.0080 0.0002 -0.0053 0.0001 0.2089
ε∞ 4.313641 3.822598 2.857283 0.000070 -0.012647 -0.000525
Cu1 -0.00138 0.00787 -0.00050
Cu2 -0.01143 0.01010 -0.02309
Cu3 -0.07141 0.01732 0.05117
Cu4 -0.00165 -0.00804 -0.00334
Cu5 -0.01009 -0.00880 -0.02203
Cu6 0.06322 -0.01655 0.03386
Cu7 -0.07194 -0.02113 0.05011
Cu8 0.06368 0.01880 0.03315
Se1 0.12221 -0.00504 -0.01905
Se2 0.12173 -0.00728 -0.02097
Se3 -0.10219 0.00393 -0.02408
Se4 -0.10092 0.00861 -0.02334
Br1 0.00001 -0.00191 -0.00067
Br2 0.00001 -0.00071 -0.00045
Br3 0.00572 0.00520 -0.02838
Br4 0.00002 0.00194 -0.00055
Br5 0.00001 -0.00052 -0.00043
Br6 0.00580 -0.00528 -0.02743
Br7 -0.00001 0.00110 -0.00033
Br8 -0.00001 0.00053 -0.00039
Br9 -0.00083 -0.00311 0.00022
Br10 0.00001 -0.00109 -0.00041
Br11 -0.00001 0.00071 -0.00039
Br12 -0.00084 0.00319 0.00050
Rb1 0.00001 -0.00078 0.00038
Rb2 0.00003 -0.00125 0.00040
Rb3 0.00019 0.00364 0.00020
Rb4 0.00001 -0.00058 0.00039
Rb5 0.00038 -0.00374 0.00000
Rb6 -0.00529 0.01068 0.01125
Rb7 -0.00003 0.00126 0.00046
Rb8 -0.00001 0.00080 0.00043
Rb9 0.00005 -0.00211 0.00023
Rb10 -0.00001 0.00060 0.00043
Rb11 -0.00499 -0.01039 0.01232
Rb12 -0.00005 0.00211 0.00032

strain xy -2%
stress 0.0038 -0.0080 0.0002 0.0053 0.0001 -0.2088
ε∞ 4.313793 3.822607 2.857228 -0.000059 -0.012483 0.000579
Cu1 0.00166 -0.00804 0.00334
Cu2 0.01009 -0.00880 0.02203
Cu3 0.07194 -0.02112 -0.05011
Cu4 0.00138 0.00787 0.00050
Cu5 0.01143 0.01010 0.02309
Cu6 -0.06368 0.01880 -0.03315
Cu7 0.07141 0.01733 -0.05117
Cu8 -0.06322 -0.01655 -0.03386
Se1 -0.12173 -0.00727 0.02096
Se2 -0.12221 -0.00504 0.01905
Se3 0.10092 0.00861 0.02333
Se4 0.10219 0.00393 0.02409
Br1 -0.00002 0.00194 0.00055
Br2 0.00001 0.00071 0.00039
Br3 -0.00580 -0.00528 0.02743
Br4 -0.00001 -0.00191 0.00067
Br5 0.00001 0.00053 0.00039
Br6 -0.00573 0.00520 0.02838
Br7 -0.00001 -0.00109 0.00041
Br8 -0.00001 -0.00052 0.00043
Br9 0.00084 0.00319 -0.00050
Br10 0.00001 0.00110 0.00033
Br11 -0.00001 -0.00071 0.00045
Br12 0.00083 -0.00311 -0.00022
Rb1 0.00001 0.00080 -0.00044
Rb2 0.00003 0.00126 -0.00046
Rb3 -0.00038 -0.00374 0.00000
Rb4 0.00001 0.00060 -0.00043
Rb5 -0.00019 0.00364 -0.00020
Rb6 0.00499 -0.01039 -0.01232
Rb7 -0.00003 -0.00125 -0.00040
Rb8 -0.00001 -0.00078 -0.00038
Rb9 0.00005 0.00211 -0.00032
Rb10 -0.00001 -0.00058 -0.00039
Rb11 0.00529 0.01068 -0.01124
Rb12 -0.00005 -0.00211 -0.00023
```

For the strain xx, ε∞ xx has the slope (4.248662 − 4.343630)/0.02 = -4.7484. The slope of the inverse is −ε∞⁻¹ (slope) ε∞⁻¹. Here and for the indices, ε∞ is the unstrained one of the permittivity's run, from a mesh of 5×4×1, whose xx, yy, zz, yz, xz and xy are 4.3218, 3.8190, 2.8703, 0.0000, -0.0122, 0.0000. With the light's pairs xx, yy, zz, yz, xz and xy as rows and the strains as columns, and averaged over the symmetry, p with the atoms held is:

```
 0.254   0.285   0.207   0.000   0.006   0.000
 0.185   0.150   0.118   0.000  -0.005   0.000
 0.230   0.147   0.153   0.000   0.003   0.000
 0.000   0.000   0.000  -0.068   0.000   0.000
 0.000  -0.001   0.000   0.000  -0.036   0.000
 0.000   0.000   0.000  -0.003   0.000   0.002
```

The strain's forces shift the atoms by the inverse of the force constants times those forces, and the Raman tensors turn the shifts into a further change of ε∞, 4π/V times their product. That adds:

```
-0.120   0.097  -0.037   0.000   0.052   0.000
 0.218   0.102   0.095   0.000   0.048   0.000
 0.014   0.019   0.061   0.000  -0.002   0.000
 0.000   0.000   0.000  -0.001   0.000   0.001
-0.006  -0.002  -0.011   0.000  -0.034   0.000
 0.000   0.000   0.000   0.004   0.000   0.013
```

So the whole tensor is:

```
 0.134   0.382   0.170   0.000   0.057   0.000
 0.403   0.252   0.213   0.000   0.043   0.000
 0.245   0.166   0.215   0.000   0.001   0.000
 0.000   0.000   0.000  -0.069   0.000   0.000
-0.006  -0.003  -0.011   0.000  -0.070   0.000
 0.000   0.000   0.000   0.001   0.000   0.015
```

The strain yy was repeated from a mesh of 8×5×1, which returned these values of ε∞ for its two senses:

```
4.278022 3.798354 2.845727 0.000009 -0.012087 0.000008
4.362808 3.842359 2.870332 0.000009 -0.012866 0.000009
```

Its largest entry is p₂₁ = 0.403. The entries with the atoms held miss the crystal's symmetry by up to 0.0005, the tests of the frequencies move the ions' part by up to 0.0013, and the Raman tensors' error by up to 0.0099. That repeat moves its column by up to 0.0580. In quadrature, and rounded up, that is ±0.059. The cutoff and the size of the strains weren't tested.

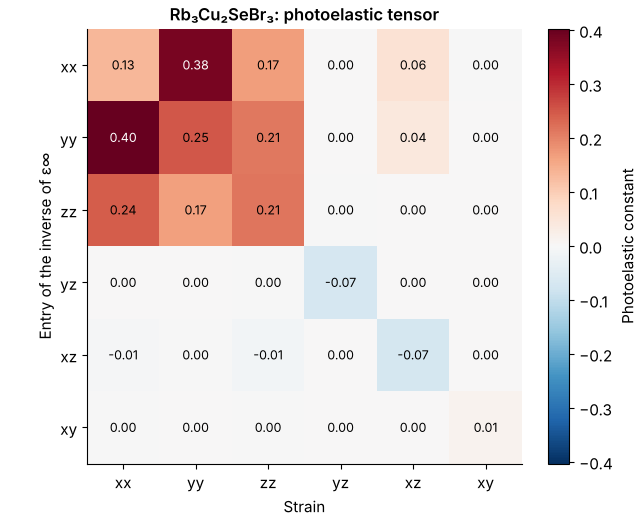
The photoelastic constants of polymorph S1 of Rb3Cu2SeBr3, with the atoms free: the change of each entry of the inverse of ε∞ for each strain.

The same stresses and forces give the elastic constants in GPa, with the atoms free:

```
27.1   7.8  17.9   0.0  -2.5   0.0
 7.8  40.9   5.7   0.0  -2.7   0.0
17.9   5.7  31.0   0.0  -2.5   0.0
 0.0   0.0   0.0   5.0   0.0   0.0
-2.5  -2.7  -2.5   0.0  11.1   0.0
 0.0   0.0   0.0   0.0   0.0   7.0
```

Their inverse gives the strains for a pressure of 1 GPa as -2.1077, -1.8870, -1.7719, 0.0000, -1.3388, 0.0000%. Through p, ε∞ then changes by 0.25795, 0.25663 and 0.09987 along x, y and z, and over 2n that is 0.06204, 0.06566 and 0.02947 in the index for each GPa.

Sound bends light in proportion to n⁶p²/ρv³. The density ρ is 3950 kg/m³, and the speed v of a compression along each axis, taken as √(C/ρ) with that axis's own constant, is 2618, 3216 and 2800 m/s. With the light's polarisation as rows and the sound's direction as columns, the figures in 10⁻¹⁵ s³/kg are:

```
 20.47   89.53   26.76
127.58   26.85   29.26
 19.99    4.96   12.57
```

That leaves out the coupling to shear waves along an axis of low symmetry.

The error bars are numerical, and rounded up. They leave out the functional's own error, which is usually the larger, and all effects of temperature.

These are this log's own runs. The modes and the unstrained crystal's tensors are from those of the earlier logs, whose wall times name their builds.

```
Our DFT code, r²SCAN+rVV10, the stress and forces of a strained cell: 36 atoms (P2_1 at rest), 7×5×1 k-points, 500 eV, 18 s (median of 12 runs) on one NVIDIA H100 GPU
Our DFT code, r²SCAN, ε∞ of a strained cell: 36 atoms (P2_1 at rest), 5×4×1 k-points, 500 eV, 6.6 min (median of 12 runs) on one NVIDIA H100 GPU; the unmoved cell's ε∞ took 30 s, but in a newer build
Our DFT code, r²SCAN, ε∞ of a strained cell, from a finer mesh: 36 atoms (P2_1 at rest), 8×5×1 k-points, 500 eV, 30.6 min (median of 2 runs) on one NVIDIA H100 GPU
```
